# The statistical mechanics of Li18ScAlCrGa2FeP12

The nominal charges in Li18ScAlCrGa2FeP12 are Li +1, Sc +3, Al +3, Cr +3, Ga +3, Fe +3 and P -3. This works out the orderings within each of its polymorphs, which polymorph is lowest at each temperature, and whether it would split into other compounds. These energies come from a learned interatomic potential, not from DFT, and are for static structures at zero pressure. Heights are in meV per atom above the lowest state that the search found. A structure is given by its space group, its conventional cell in Å and degrees, and one atom of each site, with its Wyckoff position and fractional coordinates. Wave vectors and meshes refer to the primitive cell that was calculated, which isn't always the one printed. An atom's neighbours are those within 1.2 times the distance of its nearest, with each distance scaled by the two atoms' covalent radii, and any within the sum of those radii.

## Exchanges

The energy in eV to exchange two atoms and relax, from the cheapest to the dearest exchange tried:
In S1, in a cell of 36 atoms: Li with Al, 0.56 to 1.46; Li with Sc, 0.66 to 1.53; Li with Cr, 1.19 to 2.20; Li with Fe, 1.28 to 1.53; Li with Ga, 0.65 to 1.33; Al with Sc, 0.00; Al with Cr, 0.93; Al with Fe, 0.92; Al with Ga, 0.00 to 0.18; Sc with Cr, 0.99; Sc with Fe, 1.21; Sc with Ga, 0.00 to 0.18; Cr with Fe, 0.00; Cr with Ga, 0.93; Fe with Ga, 0.93 to 0.99.
In S194, in a cell of 36 atoms: Li with Al, 0.10 to 1.70; Li with Sc, 0.27 to 1.69; Li with Cr, 1.14 to 2.21; Li with Fe, 0.68 to 1.58; Li with Ga, 0.49 to 1.37; Al with Sc, 0.20; Al with Cr, 1.07; Al with Fe, 0.18; Al with Ga, 0.00 to 0.12; Sc with Cr, 1.44; Sc with Fe, 1.50; Sc with Ga, 0.13 to 0.26; Cr with Fe, 0.05; Cr with Ga, 1.05; Fe with Ga, 1.12.
In S544, in a cell of 36 atoms: Li with Al, -0.11 to 0.96; Li with Sc, -0.01 to 1.32; Li with Cr, 0.28 to 1.72; Li with Fe, -0.23 to 1.36; Li with Ga, -0.32 to 0.90; Al with Sc, 0.33; Al with Cr, 0.48; Al with Fe, -0.71; Al with Ga, -0.67 to 0.05; Sc with Cr, 0.44; Sc with Fe, -0.04; Sc with Ga, -0.59; Cr with Fe, 0.14; Cr with Ga, -0.04 to 0.06; Fe with Ga, -0.20 to -0.18.
In S2142, in a cell of 36 atoms: Li with Al, -0.19 to 1.13; Li with Sc, -0.01 to 1.13; Li with Cr, 0.22 to 0.78; Li with Fe, 0.09 to 1.02; Li with Ga, -0.15 to 0.69; Al with Sc, 1.33; Al with Cr, 0.34; Al with Fe, 0.34; Al with Ga, 0.07 to 0.11; Sc with Cr, -0.07; Sc with Fe, 0.38; Sc with Ga, 0.26 to 1.22; Cr with Fe, -0.19; Cr with Ga, -0.38 to 0.03; Fe with Ga, -0.12.

## Framework F1

Framework F1 was taken from state S1. In its cell of 36 atoms, Li, Al, Sc, Cr, Fe and Ga share sites, which gives 48454560 arrangements. With the shared sites taken as alike it has space group Fm-3m, and 96 symmetry operations map the cell on itself. 2304 distinct ones were relaxed. A lattice cluster expansion proposed most of them, by importance sampling, but every energy is the potential's own.

At 300 K, kT = 0.02585 eV. For F1, the 10 largest terms g exp(−ΔE/kT), with ΔE in eV for the cell of 36 atoms above its lowest ordering, and g the number of arrangements that an ordering stands for:
48 × exp(−0.0000/0.02585) = 48
48 × exp(−0.0018/0.02585) = 44.77
48 × exp(−0.0041/0.02585) = 41.01
48 × exp(−0.0053/0.02585) = 39.17
48 × exp(−0.1817/0.02585) = 0.04261
48 × exp(−0.1850/0.02585) = 0.03749
77.24 × exp(−0.3738/0.02585) = 4.054e-05
48 × exp(−0.3717/0.02585) = 2.735e-05
131.8 × exp(−0.4062/0.02585) = 1.981e-05
48 × exp(−0.3801/0.02585) = 1.98e-05
The other 2294 orderings add 0.0001699.
Z = 173, so F = −kT ln Z = -0.1332 eV for the cell, or -3.70 meV/atom. The mean ΔE is 0.0027 eV, so S = ln Z + ⟨ΔE⟩/kT = 5.153 + 0.105 = 5.258 k for the cell, against ln 48454560 = 17.696 k for a random arrangement.

The lowest ordering of F1:
C2; a 12.957, b 17.524, c 5.789, α 90.0, β 116.5, γ 90.0
Li 2b 0.500 0.111 0.500
Li 2a 0.500 0.110 0.000
Li 4c 0.244 0.947 0.751
Li 4c 0.751 0.113 0.252
Li 4c 0.258 0.779 0.759
Li 4c 0.261 0.780 0.263
Li 2b 0.500 0.779 0.500
Li 2a 0.500 0.781 0.000
Li 4c 0.745 0.113 0.739
Li 4c 0.754 0.949 0.754
Li 2b 0.500 0.451 0.500
Li 2a 0.500 0.450 0.000
Sc 2a 0.500 0.280 0.000
Al 2a 0.500 0.946 0.000
Cr 2a 0.500 0.615 0.000
Ga 2b 0.500 0.280 0.500
Ga 2b 0.500 0.947 0.500
Fe 2b 0.500 0.614 0.500
P 4c 0.618 0.023 0.364
P 4c 0.623 0.200 0.864
P 4c 0.382 0.870 0.132
P 4c 0.388 0.688 0.643
P 4c 0.887 0.041 0.130
P 4c 0.377 0.360 0.615
Li has 4 P at 2.50–2.67 Å; Sc has 4 P at 2.50 Å; Al has 4 P at 2.39 Å; Cr has 4 P at 2.31 Å; Ga has 4 P at 2.40–2.44 Å; Fe has 4 P at 2.35–2.36 Å.
Volume 16.34 Å³/atom. Energy 0.0 meV/atom.

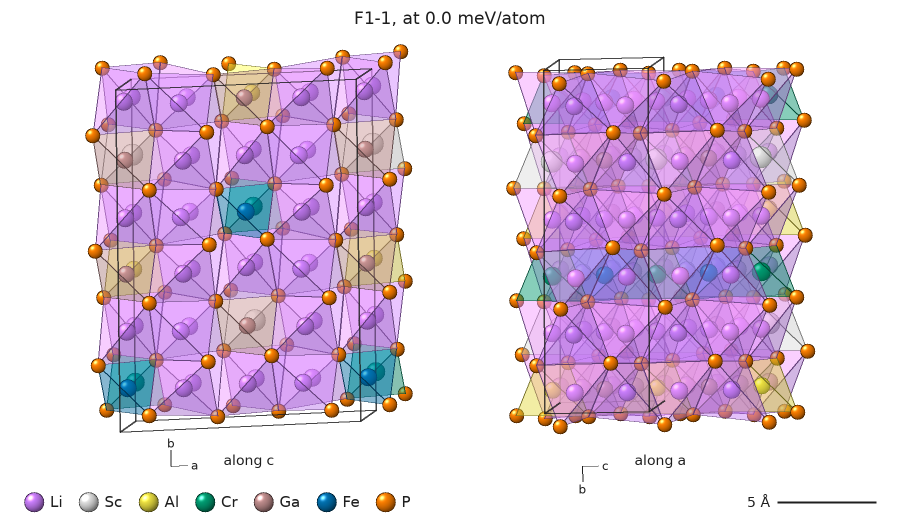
F1-1, at 0.0 meV/atom, seen along c (left) and along a (right), with its conventional cell outlined. Polyhedra are drawn round Li, Sc, Al, Cr, Ga and Fe.

The special quasirandom structure of F1, relaxed:
P1; a 5.837, b 10.842, c 10.861, α 64.8, β 75.3, γ 74.7
Li 0.609 0.894 0.878
Li 0.451 0.556 0.550
Li 0.611 0.386 0.396
Li 0.442 0.300 0.812
Li 0.285 0.465 0.975
Li 0.787 0.469 0.954
Li 0.276 0.213 0.211
Li 0.109 0.877 0.897
Li 0.794 0.722 0.734
Li 0.294 0.722 0.718
Li 0.102 0.639 0.129
Li 0.289 0.966 0.460
Li 0.935 0.799 0.297
Li 0.431 0.805 0.307
Li 0.432 0.050 0.055
Li 0.934 0.048 0.046
Li 0.961 0.300 0.819
Li 0.623 0.140 0.642
Sc 0.137 0.135 0.635
Al 0.770 0.218 0.213
Cr 0.600 0.633 0.136
Ga 0.118 0.392 0.369
Ga 0.938 0.563 0.574
Fe 0.802 0.956 0.476
P 0.281 0.587 0.335
P 0.918 0.427 0.182
P 0.128 0.516 0.754
P 0.459 0.671 0.948
P 0.954 0.936 0.669
P 0.634 0.760 0.513
P 0.746 0.821 0.102
P 0.075 0.017 0.265
P 0.614 0.258 0.021
P 0.282 0.093 0.843
P 0.456 0.184 0.417
P 0.823 0.360 0.579
Li has 4 P at 2.44–2.88 Å; Sc has 4 P at 2.43–2.58 Å; Al has 4 P at 2.32–2.49 Å; Cr has 4 P at 2.24–2.45 Å; Ga has 3 or 4 P at 2.30–2.53 Å; Fe has 4 P at 2.37–2.69 Å.
Volume 16.44 Å³/atom. Energy +63.7 meV/atom.

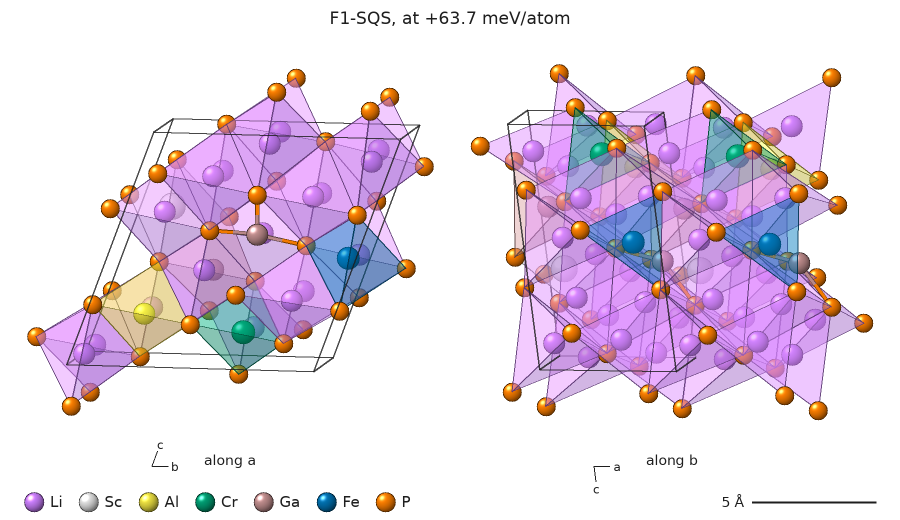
F1-SQS, at +63.7 meV/atom, seen along a (left) and along b (right), with its conventional cell outlined. Polyhedra are drawn round Li, Sc, Al, Cr, Ga and Fe where four to nine neighbours enclose it.

## Framework F2

Framework F2 was taken from state S194. In its cell of 36 atoms, Li, Al, Sc, Cr, Fe and Ga share sites, which gives 48454560 arrangements. With the shared sites taken as alike it has space group P1, and 1 symmetry operations map the cell on itself. 1168 distinct ones were relaxed. A lattice cluster expansion proposed most of them, by importance sampling, but every energy is the potential's own. In 582 the atoms left the framework as they relaxed.

At 300 K, kT = 0.02585 eV. For F2, the 10 largest terms g exp(−ΔE/kT), with ΔE in eV for the cell of 36 atoms above its lowest ordering, and g the number of arrangements that an ordering stands for:
1 × exp(−0.0000/0.02585) = 1
1 × exp(−0.0001/0.02585) = 0.9944
1 × exp(−0.0002/0.02585) = 0.9931
1 × exp(−0.0002/0.02585) = 0.9917
1 × exp(−0.0016/0.02585) = 0.9393
1 × exp(−0.0038/0.02585) = 0.864
1 × exp(−0.0040/0.02585) = 0.8556
1 × exp(−0.0052/0.02585) = 0.8172
1 × exp(−0.0053/0.02585) = 0.816
1 × exp(−0.0054/0.02585) = 0.8115
The other 1158 orderings add 0.004134.
Z = 9.087, so F = −kT ln Z = -0.0571 eV for the cell, or -1.58 meV/atom. The mean ΔE is 0.0025 eV, so S = ln Z + ⟨ΔE⟩/kT = 2.207 + 0.096 = 2.302 k for the cell, against ln 48454560 = 17.696 k for a random arrangement.

At 900 K, kT = 0.07756 eV. For F2, the 10 largest terms g exp(−ΔE/kT), with ΔE in eV for the cell of 36 atoms above its lowest ordering, and g the number of arrangements that an ordering stands for:
1 × exp(−0.0000/0.07756) = 1
1 × exp(−0.0001/0.07756) = 0.9981
1 × exp(−0.0002/0.07756) = 0.9977
1 × exp(−0.0002/0.07756) = 0.9972
1 × exp(−0.0016/0.07756) = 0.9793
1 × exp(−0.0038/0.07756) = 0.9524
1 × exp(−0.0040/0.07756) = 0.9493
1 × exp(−0.0052/0.07756) = 0.9349
1 × exp(−0.0053/0.07756) = 0.9345
1 × exp(−0.0054/0.07756) = 0.9327
The other 1158 orderings add 0.5229.
Z = 10.2, so F = −kT ln Z = -0.1801 eV for the cell, or -5.00 meV/atom. The mean ΔE is 0.0135 eV, so S = ln Z + ⟨ΔE⟩/kT = 2.322 + 0.174 = 2.496 k for the cell, against ln 48454560 = 17.696 k for a random arrangement.

For F2 against temperature: the mean energy and the free energy of the arrangements (meV/atom above the lowest state, without vibrations), their entropy and heat capacity (k per atom), the lowest ordering's share, and the Warren–Cowley parameters of nearest shared sites (Li-Al, Li-Sc, Li-Cr, Li-Fe, Li-Ga, Al-Sc, Al-Cr, Al-Fe, Al-Ga, Sc-Cr), which are negative where unlike neighbours are commoner than by chance. Where the atoms' sizes differ much, that shell can miss the longer bonds, and since the parameters are normalised by the overall composition they can then pass their usual bounds. An ordering's symmetry copies count as arrangements here. A random arrangement's entropy is 0.492 k per atom.
100 K: E +0.1, F -0.5, S 0.063, C 0.002, lowest 13%, α -0.06 0.09 0.14 0.14 -0.09 1.00 1.00 1.00 -2.48 1.00; 100% has left the framework
200 K: E +0.1, F -1.0, S 0.064, C 0.001, lowest 12%, α -0.05 0.07 0.13 0.15 -0.09 1.00 1.00 1.00 -2.51 1.00; 100% has left the framework
300 K: E +0.1, F -1.6, S 0.064, C 0.001, lowest 11%, α -0.05 0.07 0.12 0.15 -0.08 1.00 1.00 1.00 -2.52 1.00; 100% has left the framework
450 K: E +0.1, F -2.4, S 0.065, C 0.003, lowest 11%, α -0.05 0.06 0.12 0.15 -0.08 0.97 1.00 1.00 -2.51 1.00; 100% has left the framework
600 K: E +0.2, F -3.3, S 0.066, C 0.006, lowest 10%, α -0.06 0.06 0.11 0.16 -0.08 0.92 1.00 1.00 -2.48 1.00; 100% has left the framework
750 K: E +0.2, F -4.1, S 0.067, C 0.009, lowest 10%, α -0.06 0.06 0.11 0.16 -0.07 0.83 1.00 1.00 -2.43 1.00; 100% has left the framework
900 K: E +0.4, F -5.0, S 0.069, C 0.013, lowest 10%, α -0.06 0.06 0.11 0.16 -0.07 0.73 1.00 1.00 -2.36 1.00; 100% has left the framework
1050 K: E +0.6, F -5.9, S 0.072, C 0.020, lowest 10%, α -0.07 0.06 0.11 0.16 -0.07 0.63 0.99 0.99 -2.28 1.00; 100% has left the framework
1200 K: E +0.9, F -6.9, S 0.075, C 0.037, lowest 9.2%, α -0.07 0.06 0.11 0.17 -0.07 0.52 0.98 0.99 -2.19 1.00; 100% has left the framework
1500 K: E +3.2, F -9.0, S 0.095, C 0.179, lowest 8.1%, α -0.08 0.06 0.12 0.17 -0.08 0.25 0.94 0.88 -1.92 0.99; 96% has left the framework; 3.9% rests on samples worth 3 independent ones
1800 K: E +12.5, F -12.1, S 0.159, C 0.558, lowest 6.0%, α -0.09 0.07 0.15 0.16 -0.10 -0.26 0.86 0.38 -1.30 0.90; 77% has left the framework; 22% rests on samples worth 3 independent ones

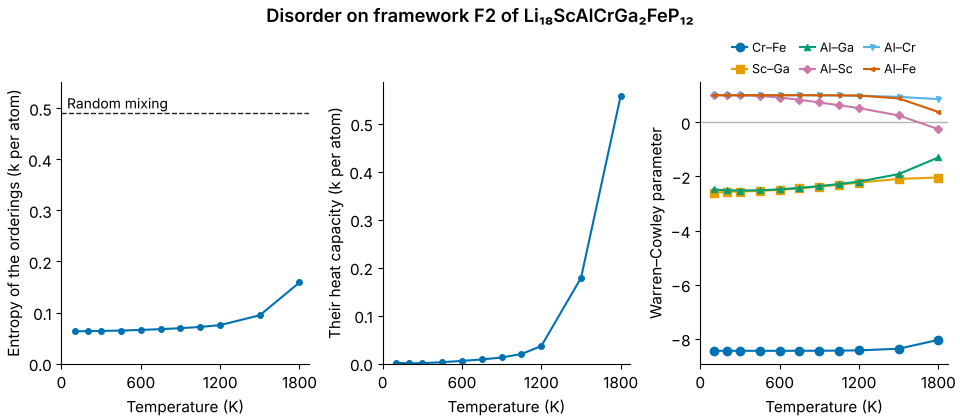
The orderings of framework F2 in equilibrium, without vibrations. Their entropy is 0.064 k per atom at 300 K and 0.069 at 900 K, against 0.492 for random mixing. A negative Warren–Cowley parameter means that unlike neighbours are commoner than by chance (the 6 largest of 15 pairs are shown); up to 100% of the weight is on orderings that left the framework.

The lowest ordering of F2:
P1; a 5.789, b 10.896, c 10.898, α 107.0, β 105.4, γ 105.4
Li 0.493 0.123 0.880
Li 0.001 0.461 0.556
Li 0.490 0.612 0.371
Li 0.984 0.615 0.371
Li 0.739 0.031 0.464
Li 0.487 0.783 0.211
Li 0.987 0.123 0.883
Li 0.478 0.279 0.706
Li 0.991 0.284 0.711
Li 0.739 0.701 0.794
Li 0.239 0.699 0.795
Li 0.497 0.457 0.553
Li 0.001 0.788 0.216
Li 0.477 0.939 0.034
Li 0.980 0.941 0.038
Li 0.239 0.031 0.463
Li 0.740 0.370 0.124
Li 0.240 0.371 0.123
Sc 0.739 0.200 0.294
Al 0.739 0.866 0.628
Cr 0.739 0.535 0.960
Ga 0.239 0.867 0.628
Ga 0.239 0.200 0.294
Fe 0.240 0.534 0.960
P 0.871 0.673 0.586
P 0.375 0.824 0.433
P 0.603 0.243 0.497
P 0.102 0.061 0.670
P 0.869 0.349 0.920
P 0.382 0.496 0.775
P 0.606 0.908 0.822
P 0.096 0.720 0.999
P 0.875 0.997 0.251
P 0.354 0.157 0.091
P 0.610 0.574 0.145
P 0.123 0.403 0.337
Li has 4 P at 2.50–2.68 Å; Sc has 4 P at 2.50 Å; Al has 4 P at 2.39 Å; Cr has 4 P at 2.31 Å; Ga has 4 P at 2.40–2.44 Å; Fe has 4 P at 2.35–2.36 Å.
Volume 16.34 Å³/atom. Energy 0.0 meV/atom.

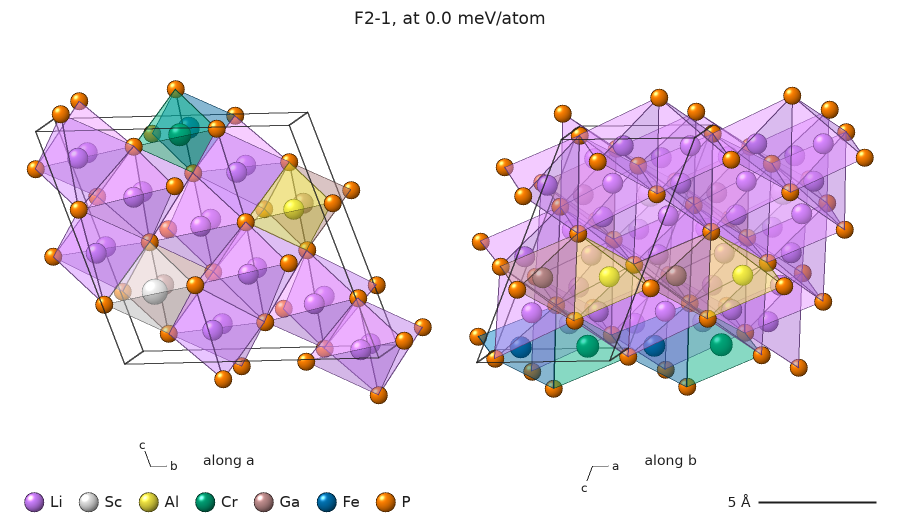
F2-1, at 0.0 meV/atom, seen along a (left) and along b (right), with its conventional cell outlined. Polyhedra are drawn round Li, Sc, Al, Cr, Ga and Fe.

The special quasirandom structure of F2, relaxed:
P1; a 5.879, b 10.773, c 10.844, α 64.6, β 75.1, γ 75.5
Li 0.366 0.121 0.109
Li 0.566 0.439 0.458
Li 0.397 0.617 0.610
Li 0.387 0.376 0.872
Li 0.724 0.526 0.022
Li 0.719 0.904 0.160
Li 0.706 0.783 0.777
Li 0.883 0.128 0.116
Li 0.737 0.278 0.279
Li 0.894 0.374 0.872
Li 0.717 0.030 0.530
Li 0.543 0.207 0.695
Li 0.062 0.459 0.435
Li 0.216 0.744 0.803
Li 0.060 0.935 0.945
Li 0.069 0.677 0.184
Li 0.369 0.858 0.373
Li 0.894 0.873 0.369
Sc 0.047 0.199 0.698
Al 0.890 0.614 0.617
Cr 0.544 0.676 0.211
Ga 0.230 0.286 0.263
Ga 0.533 0.951 0.937
Fe 0.222 0.016 0.530
P 0.204 0.415 0.651
P 0.586 0.574 0.803
P 0.408 0.484 0.243
P 0.062 0.325 0.077
P 0.529 0.074 0.326
P 0.922 0.232 0.480
P 0.717 0.140 0.912
P 0.376 0.992 0.736
P 0.821 0.748 0.006
P 0.250 0.884 0.152
P 0.047 0.818 0.577
P 0.725 0.666 0.389
Li has 4 or 6 P at 2.41–3.05 Å; Sc has 4 P at 2.50–2.57 Å; Al has 4 P at 2.29–2.67 Å; Cr has 4 P at 2.25–2.42 Å; Ga has 4 P at 2.30–2.52 Å; Fe has 4 P at 2.40–2.51 Å.
Volume 16.44 Å³/atom. Energy +90.2 meV/atom.

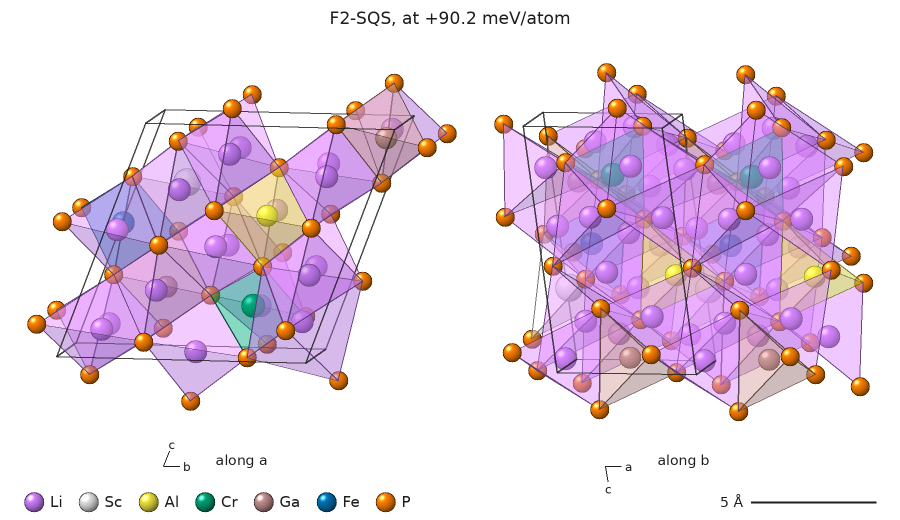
F2-SQS, at +90.2 meV/atom, seen along a (left) and along b (right), with its conventional cell outlined. Polyhedra are drawn round Li, Sc, Al, Cr, Ga and Fe.

## Framework F3

Framework F3 was taken from state S544. In its cell of 36 atoms, Li, Al, Sc, Cr, Fe and Ga share sites, which gives 48454560 arrangements. With the shared sites taken as alike it has space group P1, and 1 symmetry operations map the cell on itself. 1493 distinct ones were relaxed. A lattice cluster expansion proposed most of them, by importance sampling, but every energy is the potential's own. In 1333 the atoms left the framework as they relaxed.

At 300 K, kT = 0.02585 eV. For F3, the 10 largest terms g exp(−ΔE/kT), with ΔE in eV for the cell of 36 atoms above its lowest ordering, and g the number of arrangements that an ordering stands for:
1 × exp(−0.0000/0.02585) = 1
1 × exp(−0.0002/0.02585) = 0.9931
1 × exp(−0.0003/0.02585) = 0.9875
1 × exp(−0.0004/0.02585) = 0.9848
1 × exp(−0.0069/0.02585) = 0.7665
1 × exp(−0.0069/0.02585) = 0.7654
1 × exp(−0.0283/0.02585) = 0.3342
1 × exp(−0.0284/0.02585) = 0.3338
1 × exp(−0.0284/0.02585) = 0.3333
1 × exp(−0.0285/0.02585) = 0.3319
The other 1483 orderings add 4.646.
Z = 11.48, so F = −kT ln Z = -0.0631 eV for the cell, or -1.75 meV/atom. The mean ΔE is 0.0224 eV, so S = ln Z + ⟨ΔE⟩/kT = 2.440 + 0.865 = 3.305 k for the cell, against ln 48454560 = 17.696 k for a random arrangement.

At 900 K, kT = 0.07756 eV. For F3, the 10 largest terms g exp(−ΔE/kT), with ΔE in eV for the cell of 36 atoms above its lowest ordering, and g the number of arrangements that an ordering stands for:
1 × exp(−0.0000/0.07756) = 1
1 × exp(−0.0002/0.07756) = 0.9977
1 × exp(−0.0003/0.07756) = 0.9958
1 × exp(−0.0004/0.07756) = 0.9949
1 × exp(−0.0069/0.07756) = 0.9152
1 × exp(−0.0069/0.07756) = 0.9147
1 × exp(−0.0283/0.07756) = 0.694
1 × exp(−0.0284/0.07756) = 0.6937
1 × exp(−0.0284/0.07756) = 0.6933
1 × exp(−0.0285/0.07756) = 0.6924
The other 1483 orderings add 22.79.
Z = 31.38, so F = −kT ln Z = -0.2673 eV for the cell, or -7.42 meV/atom. The mean ΔE is 0.0709 eV, so S = ln Z + ⟨ΔE⟩/kT = 3.446 + 0.914 = 4.360 k for the cell, against ln 48454560 = 17.696 k for a random arrangement.

For F3 against temperature: the mean energy and the free energy of the arrangements (meV/atom above the lowest state, without vibrations), their entropy and heat capacity (k per atom), the lowest ordering's share, and the Warren–Cowley parameters of nearest shared sites (Li-Al, Li-Sc, Li-Cr, Li-Fe, Li-Ga, Al-Sc, Al-Cr, Al-Fe, Al-Ga, Sc-Cr), which are negative where unlike neighbours are commoner than by chance. Where the atoms' sizes differ much, that shell can miss the longer bonds, and since the parameters are normalised by the overall composition they can then pass their usual bounds. An ordering's symmetry copies count as arrangements here. A random arrangement's entropy is 0.492 k per atom.
100 K: E +9.8, F +9.3, S 0.059, C 0.029, lowest 19%, α -0.15 0.18 0.13 -0.15 -0.08 0.69 -2.49 1.00 1.00 1.00; 100% has left the framework
200 K: E +10.1, F +8.7, S 0.080, C 0.029, lowest 12%, α -0.18 0.16 0.16 -0.16 -0.09 -0.23 -1.41 1.00 0.97 1.00; 100% has left the framework
300 K: E +10.4, F +8.0, S 0.092, C 0.029, lowest 8.7%, α -0.19 0.14 0.18 -0.16 -0.09 -0.68 -0.79 0.99 0.88 1.00; 100% has left the framework
450 K: E +10.7, F +6.7, S 0.103, C 0.028, lowest 6.1%, α -0.18 0.10 0.18 -0.15 -0.09 -0.90 -0.34 0.95 0.74 0.98; 100% has left the framework
600 K: E +11.1, F +5.3, S 0.111, C 0.025, lowest 4.6%, α -0.17 0.08 0.17 -0.15 -0.09 -0.94 -0.11 0.92 0.63 0.96; 100% has left the framework
750 K: E +11.4, F +3.9, S 0.117, C 0.024, lowest 3.8%, α -0.16 0.06 0.16 -0.14 -0.08 -0.94 0.02 0.88 0.56 0.93; 100% has left the framework
900 K: E +11.7, F +2.3, S 0.121, C 0.025, lowest 3.2%, α -0.15 0.04 0.15 -0.13 -0.08 -0.93 0.10 0.85 0.52 0.90; 100% has left the framework
1050 K: E +12.0, F +0.7, S 0.125, C 0.028, lowest 2.8%, α -0.14 0.03 0.14 -0.13 -0.08 -0.91 0.16 0.82 0.48 0.88; 100% has left the framework
1200 K: E +12.5, F -0.9, S 0.130, C 0.040, lowest 2.4%, α -0.13 0.02 0.13 -0.12 -0.08 -0.90 0.20 0.80 0.46 0.86; 100% has left the framework
1500 K: E +14.4, F -4.4, S 0.146, C 0.133, lowest 1.9%, α -0.11 0.01 0.12 -0.11 -0.07 -0.81 0.26 0.76 0.43 0.81; 97% has left the framework; 2.9% rests on samples worth 4 independent ones
1800 K: E +20.7, F -8.7, S 0.190, C 0.372, lowest 1.4%, α -0.09 -0.01 0.12 -0.08 -0.06 -0.53 0.36 0.71 0.48 0.67; 84% has left the framework; 16% rests on samples worth 5 independent ones

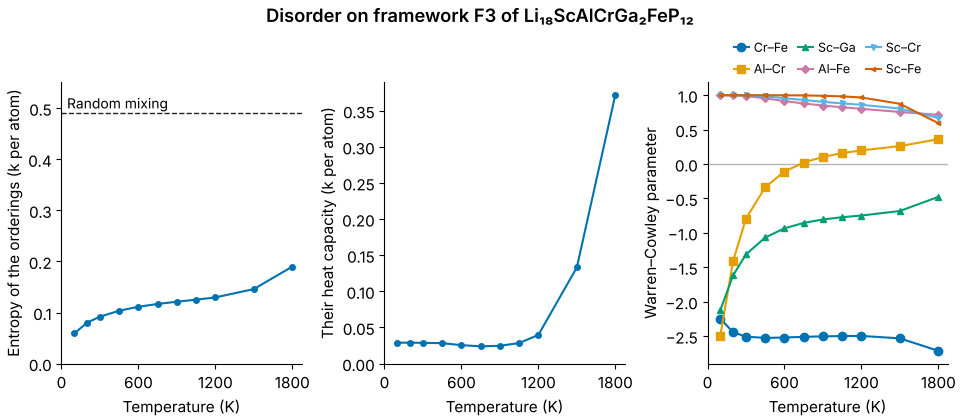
The orderings of framework F3 in equilibrium, without vibrations. Their entropy is 0.092 k per atom at 300 K and 0.121 at 900 K, against 0.492 for random mixing. A negative Warren–Cowley parameter means that unlike neighbours are commoner than by chance (the 6 largest of 15 pairs are shown); up to 100% of the weight is on orderings that left the framework.

The lowest ordering of F3:
P1; a 7.141, b 9.129, c 10.051, α 111.1, β 90.4, γ 104.7
Li 0.809 0.141 0.819
Li 0.147 0.148 0.656
Li 0.400 0.409 0.910
Li 0.975 0.657 0.980
Li 0.292 0.639 0.818
Li 0.552 0.888 0.056
Li 0.467 0.149 0.478
Li 0.790 0.144 0.314
Li 0.062 0.387 0.552
Li 0.891 0.901 0.901
Li 0.984 0.640 0.469
Li 0.210 0.891 0.729
Li 0.384 0.393 0.391
Li 0.478 0.147 0.972
Li 0.706 0.389 0.227
Li 0.310 0.641 0.314
Li 0.645 0.655 0.152
Li 0.905 0.904 0.406
Sc 0.639 0.644 0.646
Al 0.057 0.406 0.061
Cr 0.140 0.138 0.149
Ga 0.553 0.905 0.561
Ga 0.726 0.386 0.734
Fe 0.223 0.893 0.233
P 0.403 0.394 0.656
P 0.141 0.162 0.922
P 0.548 0.893 0.801
P 0.296 0.649 0.072
P 0.051 0.376 0.288
P 0.800 0.147 0.570
P 0.235 0.895 0.476
P 0.963 0.627 0.723
P 0.738 0.401 0.980
P 0.441 0.129 0.220
P 0.918 0.913 0.156
P 0.644 0.660 0.403
Li has 4 P at 2.46–2.72 Å; Sc has 4 P at 2.49–2.50 Å; Al has 4 P at 2.39–2.40 Å; Cr has 4 P at 2.28–2.37 Å; Ga has 4 P at 2.39–2.48 Å; Fe has 4 P at 2.36–2.44 Å.
Volume 16.33 Å³/atom. Energy +9.7 meV/atom.

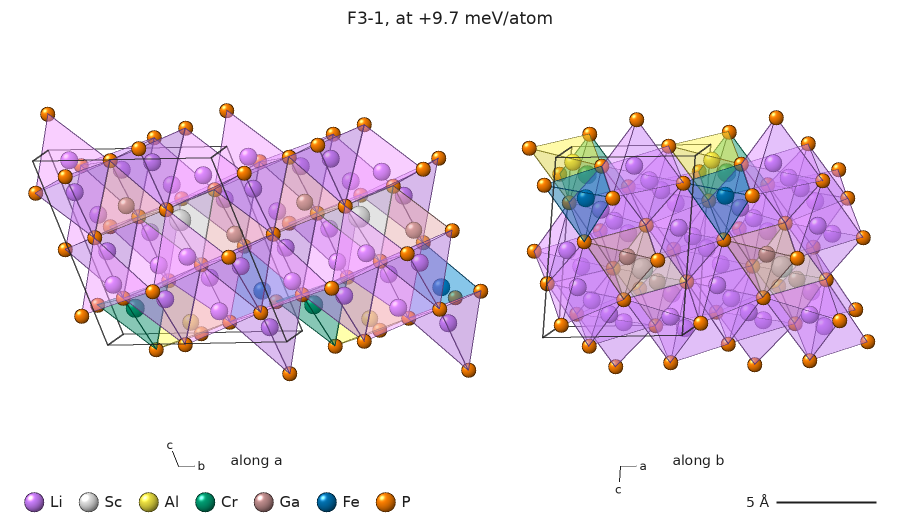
F3-1, at +9.7 meV/atom, seen along a (left) and along b (right), with its conventional cell outlined. Polyhedra are drawn round Li, Sc, Al, Cr, Ga and Fe.

The special quasirandom structure of F3, relaxed:
P1; a 7.126, b 9.212, c 10.007, α 69.0, β 89.6, γ 74.6
Li 0.851 0.152 0.869
Li 0.596 0.404 0.111
Li 0.938 0.402 0.957
Li 0.021 0.645 0.035
Li 0.703 0.636 0.204
Li 0.441 0.888 0.437
Li 0.528 0.135 0.527
Li 0.925 0.405 0.434
Li 0.273 0.395 0.288
Li 0.105 0.893 0.120
Li 0.773 0.895 0.271
Li 0.784 0.902 0.777
Li 0.601 0.383 0.609
Li 0.531 0.152 0.033
Li 0.282 0.384 0.800
Li 0.373 0.644 0.347
Li 0.341 0.639 0.870
Li 0.120 0.889 0.619
Sc 0.043 0.639 0.527
Al 0.438 0.900 0.943
Cr 0.179 0.159 0.684
Ga 0.851 0.163 0.355
Ga 0.676 0.653 0.700
Fe 0.200 0.148 0.189
P 0.611 0.380 0.366
P 0.877 0.147 0.126
P 0.437 0.907 0.180
P 0.677 0.661 0.937
P 0.934 0.401 0.699
P 0.178 0.139 0.444
P 0.781 0.885 0.531
P 0.029 0.646 0.281
P 0.268 0.382 0.045
P 0.499 0.136 0.777
P 0.119 0.920 0.854
P 0.373 0.638 0.617
Li has 4 P at 2.44–2.80 Å; Sc has 4 P at 2.45–2.56 Å; Al has 4 P at 2.36–2.42 Å; Cr has 4 P at 2.39–2.50 Å; Ga has 4 P at 2.29–2.71 Å; Fe has 4 P at 2.30–2.53 Å.
Volume 16.35 Å³/atom. Energy +60.5 meV/atom.

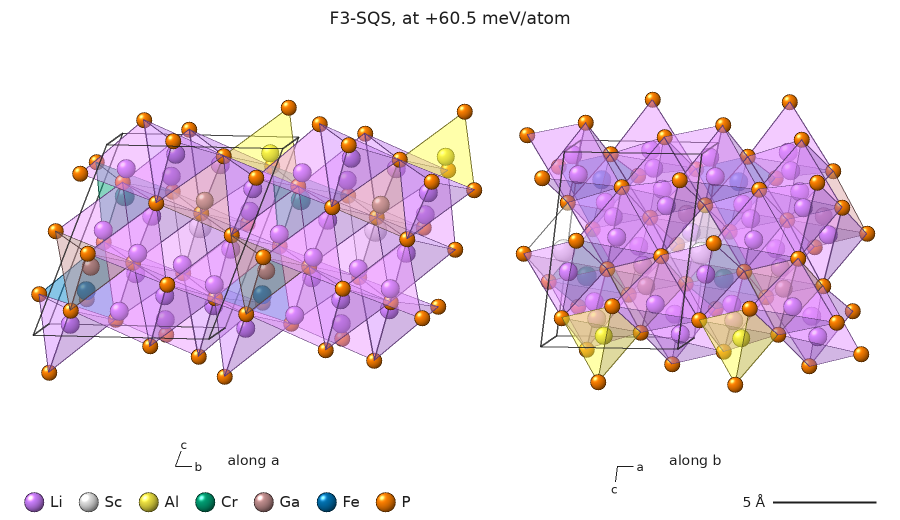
F3-SQS, at +60.5 meV/atom, seen along a (left) and along b (right), with its conventional cell outlined. Polyhedra are drawn round Li, Sc, Al, Cr, Ga and Fe.

## Framework F4

Framework F4 was taken from state S2142. In its cell of 36 atoms, Al, Sc, Cr, Fe and Ga share sites, which gives 360 arrangements. With the shared sites taken as alike it has space group P1, and 1 symmetry operations map the cell on itself. Symmetry leaves 360 distinct ones, and all were relaxed. In 4 the atoms left the framework as they relaxed.

At 300 K, kT = 0.02585 eV. For F4, the 10 largest terms g exp(−ΔE/kT), with ΔE in eV for the cell of 36 atoms above its lowest ordering, and g the number of arrangements that an ordering stands for:
1 × exp(−0.0000/0.02585) = 1
1 × exp(−0.0030/0.02585) = 0.8921
1 × exp(−0.0176/0.02585) = 0.5061
1 × exp(−0.0214/0.02585) = 0.4373
1 × exp(−0.0262/0.02585) = 0.3628
1 × exp(−0.0329/0.02585) = 0.2801
1 × exp(−0.0334/0.02585) = 0.2746
1 × exp(−0.0334/0.02585) = 0.2746
1 × exp(−0.0417/0.02585) = 0.1997
1 × exp(−0.0488/0.02585) = 0.1515
The other 350 orderings add 0.2118.
Z = 4.591, so F = −kT ln Z = -0.0394 eV for the cell, or -1.09 meV/atom. The mean ΔE is 0.0207 eV, so S = ln Z + ⟨ΔE⟩/kT = 1.524 + 0.801 = 2.325 k for the cell, against ln 360 = 5.886 k for a random arrangement.

At 900 K, kT = 0.07756 eV. For F4, the 10 largest terms g exp(−ΔE/kT), with ΔE in eV for the cell of 36 atoms above its lowest ordering, and g the number of arrangements that an ordering stands for:
1 × exp(−0.0000/0.07756) = 1
1 × exp(−0.0030/0.07756) = 0.9627
1 × exp(−0.0176/0.07756) = 0.7969
1 × exp(−0.0214/0.07756) = 0.759
1 × exp(−0.0262/0.07756) = 0.7132
1 × exp(−0.0329/0.07756) = 0.6543
1 × exp(−0.0334/0.07756) = 0.65
1 × exp(−0.0334/0.07756) = 0.65
1 × exp(−0.0417/0.07756) = 0.5845
1 × exp(−0.0488/0.07756) = 0.5331
The other 350 orderings add 4.214.
Z = 11.52, so F = −kT ln Z = -0.1895 eV for the cell, or -5.27 meV/atom. The mean ΔE is 0.0684 eV, so S = ln Z + ⟨ΔE⟩/kT = 2.444 + 0.882 = 3.326 k for the cell, against ln 360 = 5.886 k for a random arrangement.

For F4 against temperature: the mean energy and the free energy of the arrangements (meV/atom above the lowest state, without vibrations), their entropy and heat capacity (k per atom), the lowest ordering's share, and the Warren–Cowley parameters of nearest shared sites (Al-Sc, Al-Cr, Al-Fe, Al-Ga, Sc-Cr, Sc-Fe, Sc-Ga, Cr-Fe, Cr-Ga, Fe-Ga), which are negative where unlike neighbours are commoner than by chance. Where the atoms' sizes differ much, that shell can miss the longer bonds, and since the parameters are normalised by the overall composition they can then pass their usual bounds. An ordering's symmetry copies count as arrangements here. A random arrangement's entropy is 0.164 k per atom.
100 K: E +93.9, F +93.6, S 0.036, C 0.030, lowest 49%, α -0.38 -0.33 0.73 -0.03 -2.55 -0.87 0.80 -2.25 -0.26 0.94
200 K: E +94.1, F +93.1, S 0.055, C 0.024, lowest 30%, α -0.40 -0.16 0.45 -0.07 -2.33 -0.59 0.56 -1.80 -0.40 0.79
300 K: E +94.3, F +92.6, S 0.065, C 0.024, lowest 22%, α -0.39 -0.04 0.35 -0.15 -2.14 -0.57 0.45 -1.62 -0.40 0.68
450 K: E +94.6, F +91.7, S 0.074, C 0.025, lowest 16%, α -0.35 0.01 0.26 -0.19 -1.88 -0.63 0.34 -1.46 -0.35 0.54
600 K: E +94.9, F +90.7, S 0.082, C 0.025, lowest 12%, α -0.30 0.00 0.18 -0.18 -1.65 -0.68 0.26 -1.34 -0.30 0.43
750 K: E +95.3, F +89.6, S 0.087, C 0.026, lowest 10%, α -0.27 -0.03 0.11 -0.15 -1.47 -0.71 0.19 -1.24 -0.27 0.34; 1.3% has left the framework
900 K: E +95.6, F +88.5, S 0.092, C 0.028, lowest 8.7%, α -0.24 -0.07 0.05 -0.12 -1.31 -0.72 0.13 -1.17 -0.24 0.28; 1.6% has left the framework
1050 K: E +96.0, F +87.2, S 0.097, C 0.031, lowest 7.6%, α -0.22 -0.11 0.00 -0.10 -1.18 -0.72 0.09 -1.10 -0.23 0.23; 1.7% has left the framework
1200 K: E +96.4, F +86.0, S 0.101, C 0.033, lowest 6.7%, α -0.20 -0.14 -0.03 -0.08 -1.08 -0.71 0.04 -1.04 -0.22 0.20; 1.8% has left the framework
1500 K: E +97.3, F +83.2, S 0.109, C 0.037, lowest 5.4%, α -0.18 -0.20 -0.08 -0.05 -0.90 -0.69 -0.03 -0.94 -0.22 0.14; 2.0% has left the framework
1800 K: E +98.3, F +80.3, S 0.116, C 0.039, lowest 4.5%, α -0.17 -0.24 -0.11 -0.03 -0.78 -0.66 -0.08 -0.86 -0.22 0.11; 2.0% has left the framework

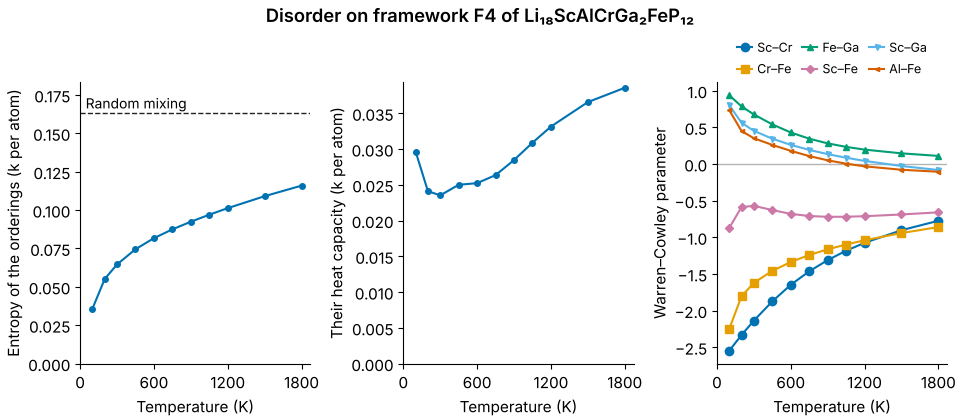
The orderings of framework F4 in equilibrium, without vibrations. Their entropy is 0.065 k per atom at 300 K and 0.092 at 900 K, against 0.164 for random mixing. A negative Warren–Cowley parameter means that unlike neighbours are commoner than by chance (the 6 largest of 10 pairs are shown).

The lowest ordering of F4:
P1; a 6.912, b 7.586, c 10.983, α 89.7, β 77.4, γ 88.8
Li 0.673 0.903 0.311
Li 0.410 0.276 0.580
Li 0.543 0.971 0.062
Li 0.486 0.268 0.826
Li 0.747 0.208 0.187
Li 0.343 0.898 0.864
Li 0.494 0.592 0.697
Li 0.110 0.304 0.463
Li 0.774 0.202 0.419
Li 0.366 0.382 0.194
Li 0.098 0.782 0.730
Li 0.546 0.507 0.396
Li 0.158 0.693 0.105
Li 0.865 0.669 0.587
Li 0.284 0.932 0.520
Li 0.536 0.611 0.959
Li 0.760 0.599 0.163
Li 0.905 0.687 0.938
Sc 0.000 0.394 0.752
Al 0.140 0.651 0.370
Cr 0.882 0.055 0.892
Ga 0.238 0.009 0.275
Ga 0.062 0.358 0.046
Fe 0.874 0.056 0.645
P 0.180 0.060 0.067
P 0.175 0.092 0.725
P 0.455 0.180 0.356
P 0.747 0.352 0.983
P 0.738 0.343 0.621
P 0.970 0.439 0.274
P 0.236 0.551 0.891
P 0.232 0.577 0.562
P 0.430 0.717 0.218
P 0.954 0.922 0.431
P 0.718 0.834 0.792
P 0.894 0.919 0.095
Li has 3 to 5 P at 2.39–2.98 Å; Sc has 5 P at 2.56–2.77 Å; Al has 4 P at 2.37–2.42 Å; Cr has 4 P at 2.44–2.55 Å; Ga has 4 P at 2.32–2.57 Å; Fe has 4 P at 2.39–2.51 Å; P–P contacts of 2.23 Å.
Volume 15.61 Å³/atom. Energy +93.7 meV/atom.

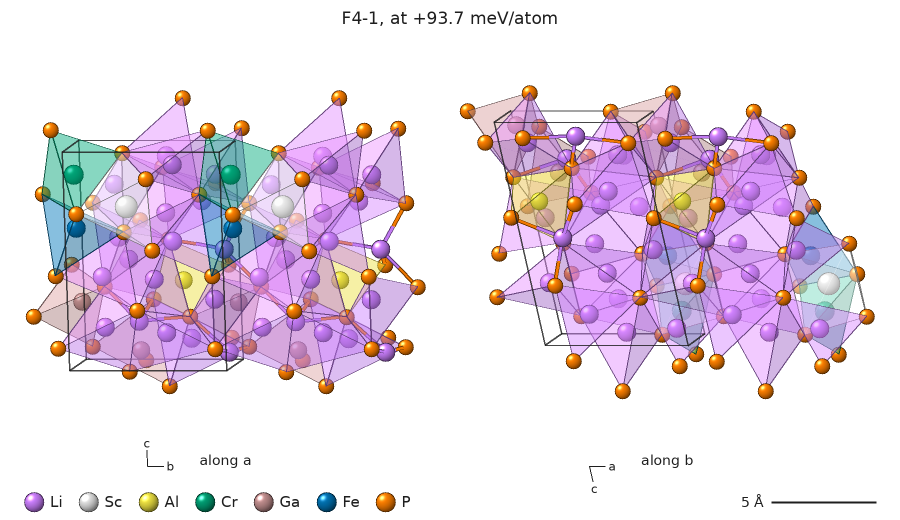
F4-1, at +93.7 meV/atom, seen along a (left) and along b (right), with its conventional cell outlined. Polyhedra are drawn round Li, Sc, Al, Cr, Ga and Fe where four to nine neighbours enclose it.

The special quasirandom structure of F4, relaxed:
P1; a 7.085, b 7.507, c 10.972, α 88.2, β 75.8, γ 89.5
Li 0.317 0.918 0.681
Li 0.604 0.293 0.400
Li 0.466 0.859 0.963
Li 0.482 0.193 0.175
Li 0.273 0.225 0.808
Li 0.677 0.887 0.133
Li 0.536 0.624 0.326
Li 0.885 0.303 0.540
Li 0.224 0.230 0.577
Li 0.630 0.370 0.814
Li 0.926 0.790 0.260
Li 0.495 0.514 0.597
Li 0.827 0.692 0.896
Li 0.138 0.682 0.404
Li 0.732 0.942 0.467
Li 0.420 0.541 0.145
Li 0.236 0.594 0.829
Li 0.113 0.683 0.057
Sc 0.925 0.319 0.986
Al 0.730 0.995 0.718
Cr 0.002 0.410 0.248
Ga 0.873 0.646 0.626
Ga 0.137 0.067 0.097
Fe 0.119 0.081 0.356
P 0.763 0.039 0.926
P 0.837 0.110 0.250
P 0.543 0.187 0.628
P 0.274 0.360 0.019
P 0.269 0.364 0.360
P 0.005 0.432 0.745
P 0.780 0.573 0.124
P 0.795 0.582 0.429
P 0.557 0.713 0.760
P 0.035 0.939 0.569
P 0.306 0.863 0.201
P 0.074 0.958 0.904
Li has 3 to 5 P at 2.39–2.99 Å (uncounted ones from 2.94); Sc has 5 P at 2.52–2.99 Å; Al has 4 P at 2.30–2.43 Å; Cr has 5 P at 2.51–2.81 Å; Ga has 4 P at 2.36–2.48 Å; Fe has 4 P at 2.39–2.56 Å; P–P contacts of 2.24 Å.
Volume 15.71 Å³/atom. Energy +113.1 meV/atom.

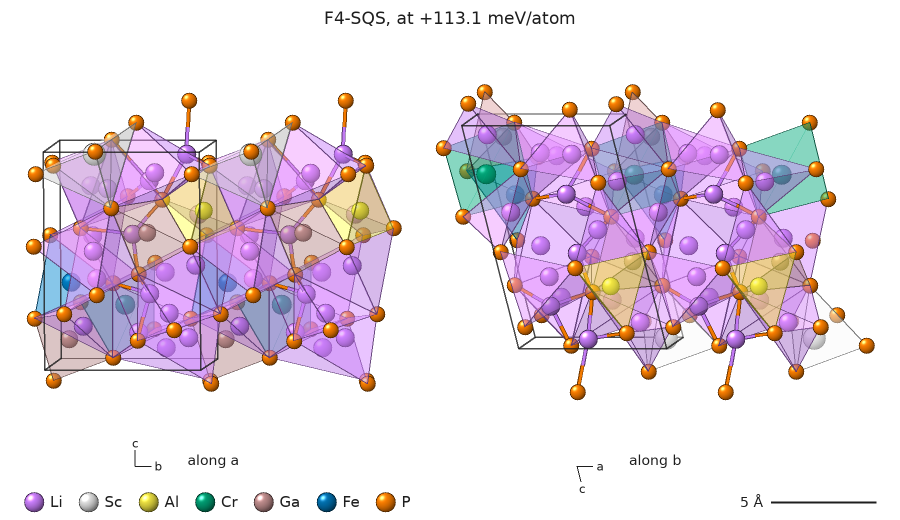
F4-SQS, at +113.1 meV/atom, seen along a (left) and along b (right), with its conventional cell outlined. Polyhedra are drawn round Li, Sc, Al, Cr, Ga and Fe where four to nine neighbours enclose it.

## Competing phases

523 phases of these elements were relaxed in the same potential. They are known or predicted structures, some with an element swapped. The lowest mixture of them with the composition Li18ScAlCrGa2FeP12, by shares of the atoms, with formation energies in eV per atom:
0.0556 of CrP (Pnma), -0.5348
0.0556 of FeP (Pnma), -0.5411
0.3333 of Li3P (P63/mmc), -0.8083
0.0556 of ScP (Fm-3m), -1.6351
0.1667 of Li3AlP2 (Ibam), -0.8593
0.3333 of Li3GaP2 (I-42d), -0.7380
The mixture's formation energy is -0.8092 and that of the lowest state of Li18ScAlCrGa2FeP12 is -0.7606 eV per atom, so the crystal lies 48.7 meV/atom above the mixture at 0 K, without zero-point energy. At 0 K in this potential, Li18ScAlCrGa2FeP12 is unstable against decomposition into CrP, FeP, Li3P, ScP, Li3AlP2 and Li3GaP2. A competing phase that the list lacks would raise that height.

Other phases, with the space group that each started in, its formation energy in eV per atom and its height in meV per atom above that mixture's plane, which isn't unique, as the mixture has fewer phases than elements:
FeP2 (Pnnm) -0.526, 0
Cr3FeP4 (Pm) -0.510, +26
CrFeP2 (Pmc21) -0.508, +30
CrFe3P4 (Pm) -0.509, +30
Li3P (Fm-3m) -0.778, +30
CrP (P63/mmc) -0.501, +34
CrFeP (Pnma) -0.517, +35
LiFeP (P4/nmm) -0.611, +54
Li3P (P63/mcm) -0.753, +55
FeP (Cmc21) -0.481, +60
ScFe2P2 (I4/mmm) -0.927, +61
Li2P (P-62c) -0.710, +64
CrP (P-6m2) -0.471, +64
Li3AlP2 (Ibam) -0.791, +68
Li27P10 (C2/m) -0.730, +70
LiFe2P2 (I4/mmm) -0.545, +71
Cr4P3 (C2/m) -0.464, +76
ScFe6P4 (P-6m2) -0.676, +77
GaP (F-43m) -0.520, +77
Cr5P4 (I4/m) -0.461, +78
Cr4P3 (Cmcm) -0.459, +82
GaP (P63mc) -0.511, +86
Sc2Fe12P7 (P-6) -0.672, +93
FeP3 (P-1) -0.422, +96
LiCrP (P4/nmm) -0.559, +102
LiP (P21/c) -0.602, +102
Li2P (P-62m) -0.669, +105
CrP2 (C2/m) -0.417, +105
Cr3P2 (Pnma) -0.437, +106
LiFe6P4 (P-6m2) -0.477, +106
Li5P4 (C2/m) -0.620, +107
Li4P3 (Cmcm) -0.625, +109
AlGa3P4 (I-42m) -0.579, +110
LiP (P212121) -0.593, +111
CrP2 (Cmc21) -0.406, +116
FeP4 (C2/c) -0.396, +118
FeP4 (P21/c) -0.393, +120
Cr8P5 (Amm2) -0.416, +128
Li3P2 (Immm) -0.617, +129
Cr5P3 (I4/mcm) -0.414, +131
Li2Fe12P7 (P-6) -0.454, +133
Fe2P (Pnma) -0.420, +136
FeP4 (C2221) -0.377, +137
Cr12P7 (P-6) -0.407, +138
AlGaP2 (R3m) -0.641, +139
AlGaP2 (P-4m2) -0.640, +139
Fe2P (P-62m) -0.414, +143
Li2P3 (C2/m) -0.514, +148
Al2GaP3 (Cc) -0.681, +159
Cr2P (Imm2) -0.388, +160
Cr2P (Pnma) -0.376, +172
LiP2 (P21/c) -0.461, +174
Al4GaP5 (Imm2) -0.715, +174
CrP4 (C2/c) -0.325, +186
Cr2P (P-62m) -0.361, +187
CrGa7P8 (P-42m) -0.395, +195
AlP (F-43m) -0.765, +197
CrP4 (Cc) -0.314, +197
CrP4 (P-1) -0.310, +201
AlP (P63mc) -0.759, +203
Li3P4 (C2/m) -0.471, +203
CrFeP8 (P-31c) -0.305, +207
Li3P7 (P212121) -0.412, +208
CrP4 (C2/c) -0.300, +211
FeP3 (Im-3) -0.305, +213
CrP2 (Pnnm) -0.307, +214
ScFe4P2 (P42/mnm) -0.656, +217
Cr3P (I-4) -0.330, +225
Fe12P5 (R32) -0.327, +233
Cr3P (I-42m) -0.321, +234
LiP2 (P21) -0.398, +236
Cr3P (P42/n) -0.313, +241
Li4P (C2/m) -0.587, +242
Fe3P (I-4) -0.318, +246
Sc6P5 (C2/m) -1.478, +260
Fe12P5 (I4/m) -0.293, +268
Li3P11 (Cm) -0.311, +273
LiP5 (Pna21) -0.245, +320
LiP5 (Pnma) -0.227, +338
ScP5 (P21/m) -0.526, +349
LiP7 (I41/acd) -0.186, +361
Sc4P3 (I-43d) -1.414, +384
LiP10 (P-1) -0.128, +405
LiP5 (Pna21) -0.137, +427
LiP15 (P-1) -0.088, +433
Ga3Fe (P42/mnm) -0.233, +439
LiGa6Fe6 (Immm) -0.204, +460
LiGa (Fd-3m) -0.337, +470
Ga4Fe3 (C2/m) -0.181, +471
Li5Ga4 (P-3m1) -0.340, +478
GaFe (R-3m) -0.162, +482
GaFe3 (Pm-3m) -0.133, +483
Ga5Fe6 (C2/m) -0.151, +488
ScGa6Fe6 (Immm) -0.319, +489
Sc3P2 (Pnma) -1.370, +493
P (Cmce) 0.000, +495
Ga9Fe13 (C2/m) -0.136, +497
GaFe3 (P63/mmc) -0.117, +499
Li3Ga2 (R-3m) -0.328, +499
P (P2/c) 0.006, +501
Ga3Fe7 (C2/m) -0.120, +501
P (P-1) 0.009, +504
GaFe2 (Pnma) -0.119, +506
GaFe5 (C2/m) -0.093, +513
GaFe3 (Fm-3m) -0.102, +513
Ga3Fe5 (Cmmm) -0.116, +514
Ga12Fe7 (P-1) -0.139, +519
Ga3Fe13 (Amm2) -0.087, +522
Ga3Fe2 (P-3m1) -0.133, +522
CrGa4 (Im-3m) -0.151, +524
LiGa2 (P63/mmc) -0.247, +524
Ga2Fe3 (R-3m) -0.107, +525
Li5Ga6 (Cmmm) -0.271, +526
GaFe6 (R-3m) -0.076, +527
Li4Ga5 (C2/m) -0.260, +534
GaFe5 (Cmmm) -0.071, +535
Sc3Ga16Fe20 (Cm) -0.267, +535
GaFe7 (I4/mmm) -0.066, +536
Sc2Ga8Fe9 (R-3m) -0.327, +538
Li2Ga (Cmcm) -0.299, +542
Li2Ga3 (P4/m) -0.241, +544
Li3Ga7 (R-3m) -0.218, +546
Cr3Ga (Pm-3n) -0.059, +547
ScGa8Fe4 (I4/mmm) -0.278, +547
Li3Ga5 (Cmmm) -0.232, +548
GaFe8 (I4/mmm) -0.047, +553
Cr2Ga (I4/mmm) -0.063, +553
Sc3P2 (P4/m) -1.307, +556
GaFe (P4/mmm) -0.086, +558
Li2Ga7 (Cm) -0.189, +558
GaFe4 (I4/m) -0.050, +560
GaFe2 (P63/mmc) -0.063, +562
Ga4Fe (Im-3m) -0.115, +562
Ga9Fe2 (P21/c) -0.117, +562
AlGaFe6 (P4/mmm) -0.143, +563
GaFe (P-6m2) -0.077, +567
CrGa3 (P42/mnm) -0.102, +567
Sc2GaP (Cmcm) -1.119, +567
LiGa3 (Pm-3m) -0.185, +568
Li9Ga4 (C2/m) -0.275, +572
Cr (Im-3m) 0.000, +575
Ga5Fe2 (P4/mbm) -0.093, +575
CrGa2 (P4/mmm) -0.077, +581
AlGaFe4 (C2/m) -0.165, +581
Ga8Fe5 (I-43m) -0.075, +581
Cr3Ga4 (C2/m) -0.064, +582
AlGaFe14 (Cmmm) -0.062, +585
Fe (Im-3m) 0.000, +587
Fe (I4/mmm) 0.000, +587
Fe (Fmmm) 0.000, +587
Li4AlGa3 (P-4m2) -0.308, +590
ScGa5Fe (P4/mmm) -0.390, +590
CrGa (R-3m) -0.042, +595
Ga5Fe (I4/mcm) -0.086, +596
Li5Ga2 (R-3m) -0.255, +597
Cr4Ga11 (P-1) -0.068, +599
Al2Fe13 (P-1) -0.099, +601
Li5AlGa6 (Immm) -0.246, +604
AlFe5 (C2/m) -0.123, +604
P (Pmna) 0.109, +604
Li3Ga14 (R3m) -0.130, +607
GaFe4 (Fmmm) -0.003, +607
AlFe7 (I4/mmm) -0.084, +608
CrFe8 (I4/mmm) 0.025, +611
Al4GaFe15 (P4/mmm) -0.150, +611
AlCrFe14 (P4/mmm) -0.028, +611
CrFe7 (I4/mmm) 0.029, +615
Li3Ga11 (Immm) -0.129, +616
LiScGa4 (P-6m2) -0.464, +617
AlFe8 (I4/mmm) -0.063, +617
LiGa4 (I4/mmm) -0.124, +619
Li2ScGa9 (P4/mmm) -0.289, +619
Cr5Ga (Cmmm) 0.029, +625
Li8Ga3 (C2/m) -0.230, +625
Al2Fe7 (P-3m1) -0.149, +625
Sc2Ga8Fe (P4/mmm) -0.440, +627
Li3AlGa2 (I41/amd) -0.298, +630
CrFe4 (Fmmm) 0.045, +630
AlFe5 (C2/m) -0.097, +631
Sc4Ga16Fe3 (P4/mmm) -0.409, +637
Li3AlGa4 (C2/m) -0.233, +637
CrFe3 (Cmmm) 0.058, +642
Cr6Ga5 (P63/mmc) 0.011, +643
AlFe3 (Pm-3m) -0.155, +643
Cr8Fe (I4/mmm) 0.069, +645
AlFe3 (Fm-3m) -0.152, +645
Cr7Fe (R-3m) 0.070, +646
Cr2Fe5 (I4/mmm) 0.062, +646
Al3Fe8 (R-3m) -0.170, +646
Sc5P3 (Pnma) -1.274, +646
Al2Fe5 (R-3m) -0.179, +649
CrGa3 (I4/mmm) -0.016, +652
LiGa6 (P4/mmm) -0.075, +655
Li3Ga (Fm-3m) -0.202, +658
AlCr4Ga (P4/mmm) -0.080, +658
LiSc2Ga9 (P4/mmm) -0.403, +660
AlFe3 (P63/mmc) -0.137, +660
Li3Ga (I4/mmm) -0.196, +663
AlFe2 (P-3m1) -0.201, +666
ScCr2Ga4 (I4/mmm) -0.294, +667
LiSc3Ga12 (P4/mmm) -0.434, +669
Li2AlGa5 (C2/m) -0.173, +671
AlFe4 (I4/m) -0.078, +678
Li7Ga2 (P-3m1) -0.187, +679
CrFe3 (Fm-3m) 0.095, +680
Al3Fe7 (C2/m) -0.159, +681
Li2AlGa3 (C2/c) -0.200, +692
Li4Ga (C2/m) -0.178, +692
ScGa3 (Pm-3m) -0.524, +695
Sc4Ga12Fe (Im-3m) -0.484, +697
AlCr4 (I4/m) -0.047, +699
Ga (Cmce) 0.000, +700
Li13Ga3 (Fd-3m) -0.169, +704
Li3AlGa (R3m) -0.268, +705
CrGa (P4/mmm) 0.068, +705
Cr (Pm-3n) 0.131, +706
Li3AlGa (P21/m) -0.264, +709
AlFe4 (Fmmm) -0.040, +715
Ga (I4/mmm) 0.017, +717
Ga (Cmcm) 0.020, +720
Al3Fe5 (Cmmm) -0.182, +720
Al3Cr2Fe3 (Immm) -0.179, +721
Ga (Cmcm) 0.021, +721
Li4AlGa (Amm2) -0.240, +723
AlCr5 (P4/mmm) 0.009, +726
Al3Fe5 (Im-3m) -0.176, +727
Sc2Ga4Fe3 (Fmmm) -0.396, +728
LiSc2Ga5 (I4/mmm) -0.517, +728
Al4GaFe5 (P4/mmm) -0.206, +729
Li9Al2Ga2 (C2/m) -0.222, +737
Cr3Fe (Fm-3m) 0.160, +738
Fe (Fm-3m) 0.152, +740
Li5Ga (C2/m) -0.137, +740
AlCr3 (Pm-3n) -0.046, +742
Li3Al2Ga4 (C2/m) -0.188, +744
Li4AlGa (Cmcm) -0.217, +746
Sc3Ga6Fe2 (Pnma) -0.495, +751
ScGa3 (P63/mmc) -0.468, +751
ScGa4 (Imma) -0.361, +754
ScGa6 (P4/nbm) -0.242, +754
Al5Fe6 (C2/m) -0.208, +762
AlFe2 (P6/mmm) -0.105, +762
AlFe (R-3m) -0.245, +762
AlFe (Pm-3m) -0.244, +764
AlCr2 (I4/mmm) -0.094, +765
Al3Fe4 (I4/mmm) -0.179, +768
LiAlGa2 (I4/mmm) -0.158, +777
Li3Al3Ga8 (Immm) -0.123, +779
Li6AlGa (Amm2) -0.168, +783
ScFe12 (I4/mmm) 0.028, +783
LiScGa2 (P4/mmm) -0.488, +784
Al2Cr3Fe (P4mm) -0.075, +787
ScAl6Fe6 (Immm) -0.347, +796
Al4Fe3 (C2/m) -0.271, +797
Sc2AlGa5 (Pbam) -0.512, +798
Li6Ga (Cmcm) -0.081, +801
ScGa2 (Imma) -0.590, +802
Li7Ga (Fm-3m) -0.084, +802
Li6Al2Ga (R-3m) -0.198, +805
Li8Ga (I4/mmm) -0.082, +807
LiAl6Fe5 (Cmmm) -0.226, +809
LiAl5Fe4 (P4/mmm) -0.229, +811
ScGa2 (P6/mmm) -0.579, +813
ScGa2 (Cmmm) -0.576, +816
Sc3Fe29 (C2/m) 0.024, +816
Al3Fe2 (I4/mmm) -0.273, +819
LiScGa2 (Fm-3m) -0.444, +828
Al5Fe3 (P4/mmm) -0.285, +828
Al6Fe5 (Immm) -0.213, +833
Sc2Al8Fe9 (R-3m) -0.338, +834
Sc2Fe17 (P63/mmc) 0.018, +836
Sc2Fe17 (R-3m) 0.020, +838
Li4Al3Ga (P-4m2) -0.241, +838
Al2Fe (I4/mmm) -0.308, +840
Sc3Ga5Fe (Amm2) -0.538, +841
LiAl3Fe2 (P4/mmm) -0.219, +843
Sc2Ga3Fe (P63/mmc) -0.530, +843
Al3Cr4 (I4/mmm) -0.095, +845
Sc3Ga5 (Pnma) -0.626, +853
ScAl7Fe5 (Imm2) -0.353, +855
Li15Ga (P-6m2) -0.043, +856
Al12Fe7 (P-1) -0.260, +858
LiAl2Fe (P4/mmm) -0.229, +860
Al2Fe (Fddd) -0.279, +869
Li14AlGa (Amm2) -0.059, +873
ScGaFe2 (Pmma) -0.288, +875
Al8Fe5 (I-43m) -0.216, +888
ScAl8Fe4 (I4/mmm) -0.378, +895
AlCr (P4/nmm) -0.102, +899
ScAlGa2 (P4/mmm) -0.499, +902
ScFe5 (F-43m) -0.050, +902
LiSc2Ga3 (Fmmm) -0.521, +906
Li9Al4 (C2/m) -0.165, +906
Al8Fe3 (C2/c) -0.291, +908
Al3Fe2 (P4132) -0.184, +908
Li2Al (Cmcm) -0.177, +908
Li2Al2Ga (Immm) -0.168, +908
ScAlFe4 (F-43m) -0.183, +909
Li (P63/mmc) 0.000, +913
Li (R-3m) 0.000, +913
Li (Fm-3m) 0.001, +913
Li (Im-3m) 0.002, +915
Sc2Ga3 (Fdd2) -0.615, +915
Li3Al (Cmcm) -0.126, +915
LiAl2Fe (Fm-3m) -0.173, +916
Li3Al2 (R-3m) -0.200, +918
Li13Al3 (Fd-3m) -0.090, +920
LiAl2Ga2 (I4/mmm) -0.114, +920
Sc2P (P4/nmm) -1.094, +921
ScGaFe (Amm2) -0.431, +923
Li5Al2 (R-3m) -0.136, +924
Li13Al2 (P-1) -0.057, +924
Li15Al (P-6m2) -0.020, +925
Li4Al (R-3m) -0.089, +927
Li6Al (R-3m) -0.056, +930
Al5Fe2 (P63/mmc) -0.255, +932
Al3Fe (P42/mnm) -0.284, +934
Li2Al3Ga2 (Cmmm) -0.138, +935
Li5Al4 (P-3m1) -0.205, +937
Li7Al (Fm-3m) -0.040, +937
Li8Al (I4/mmm) -0.031, +939
Cr (Cmcm) 0.366, +941
Li8Al3 (R-3m) -0.112, +941
Al11Fe4 (P-1) -0.259, +944
Sc6Fe23 (Fm-3m) -0.095, +945
Al13Fe4 (C2/m) -0.282, +948
Li7Al3 (C2/m) -0.113, +955
Li3Al (I4/mmm) -0.087, +955
Sc2AlGa3 (Fmmm) -0.558, +955
Li3Al (Fm-3m) -0.084, +957
LiSc3Ga4 (I4/mmm) -0.546, +959
Li2Sc3Ga4 (C2/m) -0.480, +960
Sc3GaFe8 (R3m) -0.178, +966
LiAl (Fd-3m) -0.205, +966
Li7Al2 (P-31m) -0.054, +973
Al3Fe (Pnma) -0.239, +979
Al13Fe4 (C2/m) -0.251, +980
AlCr (Pm-3m) -0.021, +980
AlCr (P4/mmm) -0.021, +980
Al4Cr3 (I4/mmm) -0.080, +982
Al10Fe3 (P63/mmc) -0.247, +987
Sc4AlGa5 (P4/m) -0.616, +987
Sc3Ga4 (Immm) -0.602, +987
Li3Al4Ga (Immm) -0.155, +989
Sc3Al2Ga4 (C2/m) -0.555, +998
LiSc4Ga5 (P4/mmm) -0.553, +999
Sc2GaFe3 (P63/mmc) -0.335, +1000
Sc2Fe7 (P63/mmc) -0.073, +1001
Sc2Al3Ga3 (Pmmm) -0.489, +1003
LiSc5Ga6 (Immm) -0.578, +1004
Al3Cr2 (P4132) -0.076, +1010
Sc3AlFe8 (R3m) -0.193, +1012
Sc2GaFe3 (R-3m) -0.320, +1016
ScFe3 (R-3m) -0.110, +1024
ScFe3 (P63/mmc) -0.109, +1025
LiAl (P63/mmc) -0.120, +1051
Li2ScGa (F-43m) -0.270, +1055
Al13Fe3 (R3c) -0.214, +1057
Sc2AlGa2 (P4/mbm) -0.615, +1061
Al2Cr (Pnma) -0.076, +1068
Al8Cr5 (R3m) -0.032, +1068
Sc7P3 (I4/mcm) -1.021, +1070
Al11Cr4 (P-1) -0.129, +1072
ScAl8Cr4 (I4/mmm) -0.193, +1076
Sc7P3 (P63mc) -1.014, +1077
Al9Fe2 (P21/c) -0.196, +1079
Al8Cr3 (C2/m) -0.115, +1080
ScAlGa (Pnma) -0.547, +1088
Al3Cr (I4/mmm) -0.119, +1095
ScAl10Fe2 (Cmcm) -0.302, +1100
Al3Cr (C2/m) -0.111, +1103
Al10Cr3 (P63/mmc) -0.126, +1105
ScGa (Cmcm) -0.632, +1106
ScAl2Ga (P4/mmm) -0.477, +1106
Sc3AlGa3 (C2/m) -0.584, +1109
ScFe2 (Fd-3m) -0.207, +1110
Li2Al3 (P4/m) -0.111, +1110
ScGa (Pm-3m) -0.621, +1116
ScFe2 (P63/mmc) -0.199, +1117
ScAl5Fe (P4/mmm) -0.383, +1118
ScGa (P4/mmm) -0.614, +1124
Al4Cr (Cm) -0.131, +1126
ScFe2 (P63/mmc) -0.190, +1127
Li3Al5 (Cmmm) -0.107, +1127
Al6Fe (Cmcm) -0.171, +1137
Al5Fe (I4/mcm) -0.147, +1141
LiAl6Cr (P4/mmm) -0.111, +1146
LiAl2 (I41/amd) -0.107, +1150
LiAl4Ga (Cmmm) -0.069, +1152
Sc2AlFe3 (P63/mmc) -0.297, +1160
Sc5P2 (C2/c) -0.956, +1168
Sc11Ga10 (I4/mmm) -0.618, +1169
Al12CrFe (Amm2) -0.129, +1178
LiSc6Ga5 (Cmmm) -0.569, +1187
Sc2Al8Fe (P4/mmm) -0.409, +1188

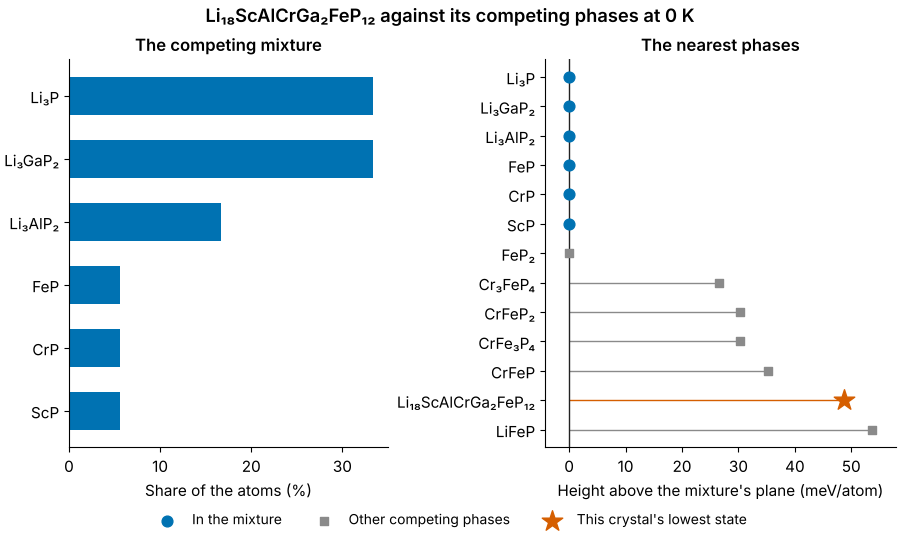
At 0 K the lowest state of Li18ScAlCrGa2FeP12 lies 48.7 meV/atom above the lowest mixture of the competing phases that were tried, which by shares of the atoms is 33% Li3P, 33% Li3GaP2, 17% Li3AlP2, 5.6% FeP, 5.6% CrP and 5.6% ScP. On the right, the lowest form of each nearby phase is set against a plane through the mixture's energies. With fewer phases than elements that plane isn't unique, so the other phases' heights depend on its choice.

## The polymorphs against temperature

A polymorph is one ordered structure, or one framework with all its orderings, and states of nearly the same structure count as one. Its free energy is its static energy, with the free energy of its own orderings if it has any, plus harmonic vibrations, which for a framework are interpolated between those of up to three orderings. The symmetry copies of a framework's lowest ordering don't count as entropy in it, though some may remain where its symmetry wasn't found. Polymorphs don't mix: at each temperature the crystal takes the one of lowest free energy. The harmonic estimate flatters floppy frameworks, above all when hot, and knows nothing of melting. Orderings are worked out for only a few frameworks at most, so any other polymorph has no entropy of mixing, and its free energy is an upper bound.

The polymorphs in order of free energy at 300 K, with the space group (at a tolerance of its own, so it can differ from the other tables') and the volume in Å³/atom of the lowest state, and the energy in meV per atom above the products: static, and then the free energy at 100, 300, 600 and 900 K:
F1, C2, 16.34: +48.7; +45.9, +42.9, +37.8, +31.7 (orderings of one framework)
F2, P1, 16.45: +69.2; +67.3, +66.4, +63.8, +58.0 (orderings of one framework)
F3, P1, 16.32: +78.1; +76.1, +75.0, +72.4, +66.0 (orderings of one framework)
S1131, C2, 16.05: +99.8; +97.2, +95.4, +91.8, +88.0 (vibrations borrowed from the most alike state)
S1146, P1, 15.40: +101.5; +99.2, +97.8, +95.0, +92.1 (vibrations borrowed from the most alike state)
S1175, P1, 15.43: +103.5; +100.2, +98.3, +94.4, +90.2 (vibrations borrowed from the most alike state)
S1218, Cm, 16.89: +106.9; +103.6, +101.7, +97.6, +93.3 (vibrations borrowed from the most alike state)
S1205, Cm, 16.88: +105.6; +103.3, +102.2, +99.6, +96.9 (vibrations borrowed from the most alike state)
F4, P1, 15.61: +142.4; +137.4, +132.9, +124.7, +115.2 (orderings of one framework)

Would Li18ScAlCrGa2FeP12 split into other compounds? At each temperature in K, its lowest polymorph, that polymorph's free energy in meV per atom above the products', so that it splits where this is positive, and the reaction:
0 (static): S1, +48.7; Li18ScAlCrGa2FeP12 → CrP + FeP + 3 Li3P + ScP + Li3AlP2 + 2 Li3GaP2
100: F1, +45.9; Li18ScAlCrGa2FeP12 → ScP + CrP + 2 Li3GaP2 + FeP + 3 Li3P + Li3AlP2
200: F1, +44.5; Li18ScAlCrGa2FeP12 → ScP + CrP + 2 Li3GaP2 + FeP + 3 Li3P + Li3AlP2
300: F1, +42.9; Li18ScAlCrGa2FeP12 → ScP + CrP + 2 Li3GaP2 + FeP + 3 Li3P + Li3AlP2
450: F1, +40.4; Li18ScAlCrGa2FeP12 → ScP + CrP + 2 Li3GaP2 + FeP + 3 Li3P + Li3AlP2
600: F1, +37.8; Li18ScAlCrGa2FeP12 → ScP + CrP + 2 Li3GaP2 + FeP + 3 Li3P + Li3AlP2
750: F1, +34.9; Li18ScAlCrGa2FeP12 → ScP + CrP + 2 Li3GaP2 + FeP + 3 Li3P + Li3AlP2
900: F1, +31.7; Li18ScAlCrGa2FeP12 → ScP + CrP + 2 Li3GaP2 + FeP + 3 Li3P + Li3AlP2

In this potential, at 100, 200, 300, 450, 600, 750 and 900 K Li18ScAlCrGa2FeP12 is unstable, and would split into CrP, FeP, Li3AlP2, Li3GaP2, Li3P and ScP. The products are the lowest mixture of the competing phases at each temperature, as ordered harmonic solids or ideal gases at 1 bar. There are no liquids, so a temperature at which a gas appears is rough. They form no solid solutions, which flatters a hot crystal. Nothing here says how fast it would split. Among the products at 0 K, Li3AlP2 and Li3GaP2 came from a known structure with an element swapped.

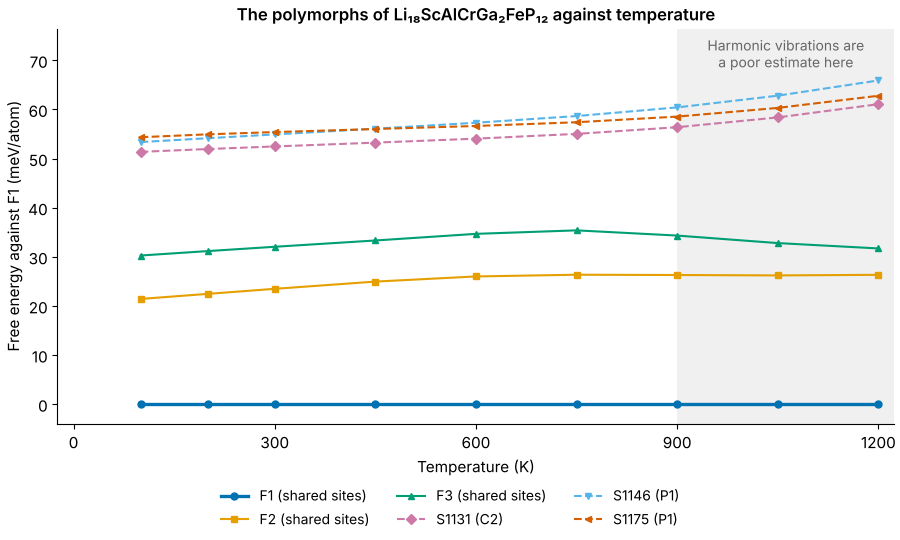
The free energies of the 6 polymorphs that come nearest to the lowest at some temperature up to 900 K, each with harmonic vibrations and any orderings of its own. The lowest is F1 from 100 to 900 K. The next is F2 at 300 K, 23.5 meV/atom higher, and F2 at 900 K, 26.3 meV/atom higher. Dashed lines are rough: S1131, S1146 and S1175 have a like state's vibrations.

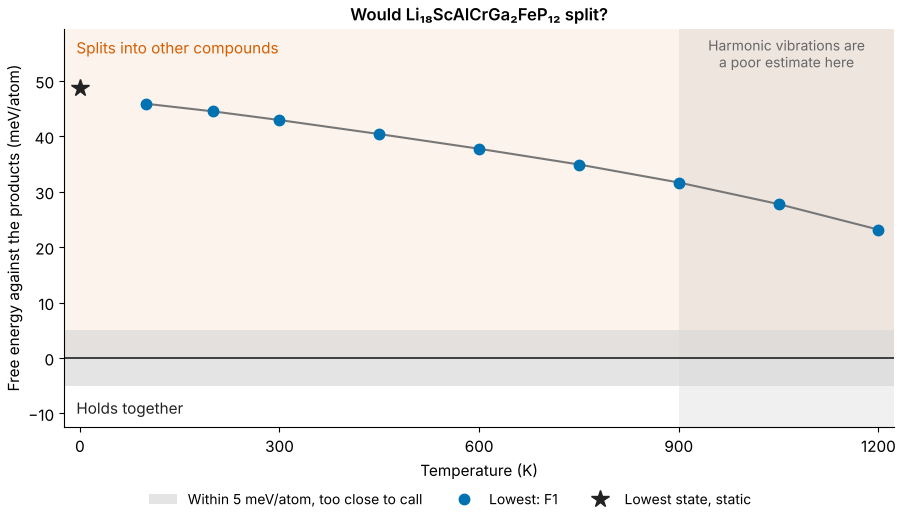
The free energy of the lowest polymorph against the lowest products at each temperature, in the learned potential with harmonic vibrations on both sides. It lies at +42.9 meV/atom at 300 K and +31.7 at 900 K. The products are CrP, FeP, Li3AlP2, Li3GaP2, Li3P and ScP at 300 K, and the same at 900 K. They form no solid solutions, and nothing is allowed to melt.
